# Isotope shifts of the vibrations: CrGaS3O12, polymorph F1

The nominal charges in CrGaS3O12 are Cr +3, Ga +3, S +6 and O -2.

## Ordering F1-1 (R-3)

It stands for 51% of the polymorph at 300 K. Its modes are its own, so what follows isn't averaged with other orderings.

The modes are from r²SCAN+rVV10 with a Hubbard U of 3.38 eV on Cr, in our DFT code. The log of the vibrations tells of the spins and the U.

Changing an isotope changes the masses and leaves the force constants alone, so the shifts show which atoms each line belongs to. The dynamical matrix was built again from the force constants that were calculated for the vibrations at Γ, with each of the elements below in turn given another mass, and modes were paired by the overlap of their eigenvectors. A star marks a pair whose squared overlap is under 0.7, where the new mass mixes neighbouring modes and the shift means little. The masses are physical constants.

| Element | Usual mass (amu) | Substituted mass (amu) |
| --- | --- | --- |
| O | 15.999 | 17.999 |
| S | 32.060 | 33.968 |
| Cr | 51.996 | 53.939 |
| Ga | 69.723 | 70.925 |

| cm⁻¹ | Symmetry | O's share (%), and shift with ¹⁸O (cm⁻¹) | S's share (%), and shift with ³⁴S (cm⁻¹) | Cr's share (%), and shift with ⁵⁴Cr (cm⁻¹) | Ga's share (%), and shift with ⁷¹Ga (cm⁻¹) |
| --- | --- | --- | --- | --- | --- |
| 81.7 | Eg | 87, -4.11 | 7, -0.18 | 1, -0.02 | 4, -0.03 |
| 107.4 | Eu | 82, -5.15 | 8, -0.27 | 3, -0.06 | 6, -0.06 |
| 120.2 | Au | 84, -5.90 | 9, -0.32 | 3, -0.08 | 3, -0.03 |
| 124.9 | Eg | 67, -4.97 | 19, -0.71 | 2, -0.05 | 12, -0.12 |
| 129.0 | Ag | 75, -5.74 | 1, -0.03 | 18, -0.43 | 7, -0.08 |
| 150.7 | Ag | 32, -2.89 | 16, -0.72 | 0, 0.00 | 52, -0.66 |
| 157.9 | Au | 62, -5.81 | 25, -1.18 | 0, 0.00 | 13, -0.17 |
| 161.1 | Eu | 65, -6.28 | 16, -0.77 | 6, -0.17 | 14, -0.19 |
| 162.9 | Eg | 64, -6.27 | 11, -0.54 | 6, -0.20 | 18, -0.26 |
| 180.6 | Eg | 47, -4.91 | 14, -0.76 | 14, -0.46 | 25, -0.38 |
| 185.3 | Ag | 66, -7.23 | 30, -1.64 | 4, -0.14 | 0, 0.00 |
| 185.9 | Eu | 80, -8.53 | 5, -0.27 | 2, -0.07 | 13, -0.21 |
| 202.9 | Au | 78, -9.22 | 1, -0.06 | 0, 0.00 | 21, -0.36 |
| 203.5 | Ag | 71, -8.50 | 7, -0.40 | 10, -0.39 | 12, -0.20 |
| 204.1 | Eg | 70, -8.40 | 17, -0.99 | 11, -0.43 | 2, -0.03 |
| 228.9 | Eu | 72, -9.88 | 14, -0.95 | 8, -0.32 | 6, -0.12 |
| 239.6 | Ag | 83, -11.71 | 13, -0.91 | 2, -0.11 | 2, -0.03 |
| 247.6 | Au | 89, -12.71 | 1, -0.06 | 8, -0.37 | 3, -0.06 |
| 265.1 | Eu | 77, -11.65 | 9, -0.75 | 8, -0.40 | 6, -0.14 |
| 265.8 | Ag | 67, -9.91 | 4, -0.31 | 10, -0.49 | 19, -0.42 |
| 277.6 | Eg | 86, -13.81 | 12, -0.97 | 1, -0.03 | 2, -0.04 |
| 281.7 | Eu | 53, -8.49 | 9, -0.68 | 9, -0.45 | 29, -0.69 |
| 294.5 | Au | 71, -12.30 | 27, -2.37 | 1, -0.03 | 1, -0.03 |
| 317.1 | Au | 49, -8.96 | 3, -0.28 | 14, -0.86 | 35, -0.94 |
| 318.5 | Eg | 54, -9.73 | 9, -0.81 | 5, -0.29 | 33, -0.89 |
| 324.9 | Ag | 73, -14.11 | 20, -1.89 | 7, -0.44 | 0, 0.00 |
| 344.9 | Au | 54, -10.58 | 2, -0.21 | 42, -2.57 | 2, -0.06 |
| 351.5 | Ag | 47, -9.31 | 8, -0.83 | 40, -2.52 | 4, -0.12 |
| 353.8 | Eg | 54, -11.05 | 5, -0.49 | 41, -2.64 | 0, -0.01 |
| 361.4 | Eu | 48, -9.99 | 7, -0.79 | 40, -2.59 | 5, -0.15 |
| 436.7 | Eu | 97, -24.21 | 3, -0.35 | 0, -0.01 | 0, -0.01 |
| 454.8 | Eg | 95, -24.72 | 3, -0.35 | 2, -0.17 | 0, -0.02 |
| 459.0 | Au | 94, -24.61 | 2, -0.27 | 1, -0.10 | 3, -0.12 |
| 464.8 | Ag | 96, -25.66 | 2, -0.34 | 0, 0.00 | 1, -0.04 |
| 476.9 | Eu | 93, -25.27 | 1, -0.18 | 6, -0.47 | 0, 0.00 |
| 479.5 | Ag | 97, -26.67 | 3, -0.38 | 0, -0.02 | 0, 0.00 |
| 495.2 | Eg | 89, -24.81 | 2, -0.28 | 9, -0.81 | 0, -0.01 |
| 503.6 | Au | 86, -24.45 | 1, -0.16 | 12, -1.09 | 1, -0.03 |
| 588.2 | Eu | 69, -23.74 | 30, -5.14 | 0, -0.02 | 1, -0.03 |
| 593.3 | Eg | 69, -23.83 | 29, -5.05 | 1, -0.12 | 1, -0.04 |
| 605.9 | Ag | 73, -25.54 | 27, -4.72 | 0, -0.01 | 0, 0.00 |
| 606.1 | Au | 64, -22.71 | 30, -5.23 | 5, -0.55 | 1, -0.04 |
| 622.5 | Eu | 70, -25.24 | 27, -4.90 | 2, -0.22 | 1, -0.06 |
| 623.8 | Au | 72, -25.89 | 28, -5.00 | 1, -0.06 | 0, -0.01 |
| 629.2 | Ag | 71, -25.99 | 23, -4.27 | 3, -0.37 | 2, -0.11 |
| 629.7 | Eg | 73, -26.55 | 23, -4.12 | 3, -0.37 | 1, -0.06 |
| 663.4 | Au | 70, -26.94 | 30, -5.75 | 0, 0.00 | 0, 0.00 |
| 667.2 | Eg | 71, -27.46 | 26, -5.11 | 2, -0.24 | 1, -0.04 |
| 683.2 | Eu | 71, -27.99 | 23, -4.66 | 5, -0.59 | 1, -0.06 |
| 688.1 | Ag | 70, -27.98 | 23, -4.66 | 5, -0.58 | 2, -0.11 |
| 1059.6 | Eu | 93, -57.86 | 6, -2.60 | 0, -0.03 | 0, -0.02 |
| 1059.7 | Eg | 93, -57.71 | 6, -2.35 | 0, -0.07 | 0, -0.03 |
| 1061.7 | Au | 93, -57.37 | 6, -2.10 | 1, -0.10 | 1, -0.05 |
| 1074.7 | Ag | 91, -57.91 | 9, -3.69 | 0, 0.00 | 0, 0.00 |
| 1090.5 | Eu | 64, -37.85 | 36, -10.55 | 0, 0.00 | 0, 0.00 |
| 1094.7 | Eg | 63, -37.73 | 37, -11.02 | 0, -0.02 | 0, 0.00 |
| 1109.9 | Ag | 67, -39.37 | 33, -9.43 | 0, -0.02 | 0, 0.00 |
| 1118.7 | Eu | 59, -36.86 | 41, -12.63 | 0, -0.02 | 0, 0.00 |
| 1123.0 | Eg | 61, -38.02 | 39, -12.02 | 0, -0.03 | 0, 0.00 |
| 1125.3 | Au | 64, -39.12 | 36, -11.08 | 0, -0.05 | 0, 0.00 |
| 1156.4 | Eu | 60, -38.60 | 40, -12.87 | 0, 0.00 | 0, 0.00 |
| 1160.6 | Eg | 58, -37.70 | 42, -13.49 | 0, -0.01 | 0, -0.01 |
| 1174.2 | Ag | 59, -38.69 | 41, -13.45 | 0, 0.00 | 0, -0.01 |
| 1238.5 | Au | 62, -43.10 | 38, -13.19 | 0, 0.00 | 0, 0.00 |
| 1275.3 | Au | 62, -44.60 | 38, -13.44 | 0, 0.00 | 0, 0.00 |
| 1275.4 | Ag | 60, -43.03 | 40, -14.23 | 0, 0.00 | 0, 0.00 |

For a small change of mass, or a mode that the element dominates, and unless the mode mixes with a near one of its own symmetry, a shift is close to ω[√(1 − s(1 − m/m′)) − 1], where m and m′ are the two masses and s is the element's share of the kinetic energy. That is exact for a diatomic molecule, and for any mode to first order in the change of mass. For the mode at 1075 cm⁻¹ (Ag) with ¹⁸O that is 1074.7 × [√(1 − 0.908 × 0.1111) − 1] = -55.63 cm⁻¹, against -57.91 from the whole matrix. The shifts are harmonic, and leave out the change of volume and the disorder of a mixture of isotopes.

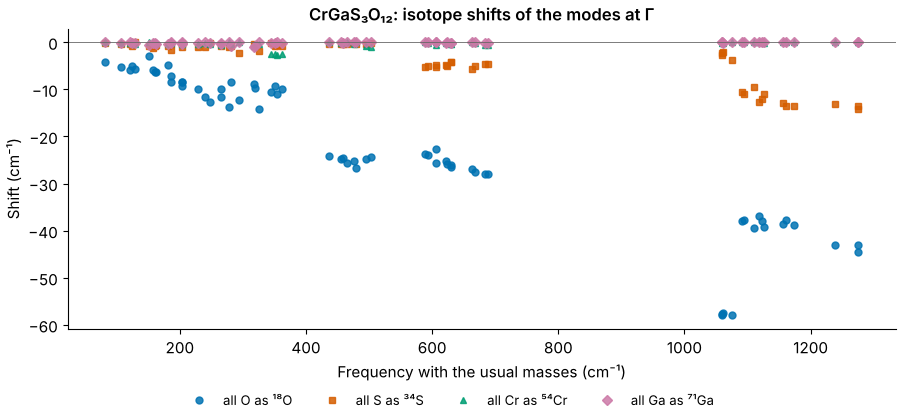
How far each real mode at Γ of ordering F1-1 (R-3) moves when all atoms of one element are given another isotope's mass.

## Ordering F1-3 (R3)

It stands for 45% of the polymorph at 300 K. Its modes are its own, so what follows isn't averaged with other orderings.

The modes are from r²SCAN+rVV10 with a Hubbard U of 3.38 eV on Cr, in our DFT code. The log of the vibrations tells of the spins and the U.

Changing an isotope changes the masses and leaves the force constants alone, so the shifts show which atoms each line belongs to. The dynamical matrix was built again from the force constants that were calculated for the vibrations at Γ, with each of the elements below in turn given another mass, and modes were paired by the overlap of their eigenvectors. A star marks a pair whose squared overlap is under 0.7, where the new mass mixes neighbouring modes and the shift means little. The masses are physical constants.

| Element | Usual mass (amu) | Substituted mass (amu) |
| --- | --- | --- |
| O | 15.999 | 17.999 |
| S | 32.060 | 33.968 |
| Cr | 51.996 | 53.939 |
| Ga | 69.723 | 70.925 |

| cm⁻¹ | Symmetry | O's share (%), and shift with ¹⁸O (cm⁻¹) | S's share (%), and shift with ³⁴S (cm⁻¹) | Cr's share (%), and shift with ⁵⁴Cr (cm⁻¹) | Ga's share (%), and shift with ⁷¹Ga (cm⁻¹) |
| --- | --- | --- | --- | --- | --- |
| 83.8 | E | 87, -4.22 | 7, -0.18 | 2, -0.03 | 4, -0.03 |
| 107.0 | E | 83, -5.15 | 9, -0.28 | 3, -0.06 | 6, -0.05 |
| 121.0 | A | 84, -5.89 | 9, -0.33 | 6, -0.14 | 1, -0.01 |
| 123.3 | E | 69, -5.04 | 20, -0.72 | 3, -0.07 | 8, -0.09 |
| 127.0 | A | 68, -5.20 | 2, -0.07 | 8, -0.19 | 22, -0.24 |
| 156.0 | E | 57, -5.36 | 10, -0.49 | 1, -0.04 | 31, -0.42 |
| 156.8 | A | 48, -4.71 | 21, -0.98 | 1, -0.02 | 31, -0.42 |
| 164.4 | A | 57, -5.38 | 22, -1.09 | 12, -0.37 | 8, -0.11 |
| 167.4 | E | 73, -7.26 | 13, -0.64 | 13, -0.42 | 1, -0.01 |
| 178.8 | E | 43, -4.57 | 15, -0.80 | 9, -0.29 | 33, -0.51 |
| 180.6 | A | 60, -6.40 | 25, -1.34 | 2, -0.08 | 12, -0.19 |
| 190.3 | E | 78, -8.55 | 8, -0.44 | 6, -0.22 | 8, -0.12 |
| 203.4 | E | 72, -8.51 | 16, -0.99 | 5, -0.18 | 7, -0.12 |
| 203.5 | A | 70, -8.44 | 7, -0.39 | 2, -0.08 | 21, -0.37 |
| 215.7 | A | 83, -10.32 | 4, -0.27 | 11, -0.43 | 3, -0.05 |
| 226.6 | E | 74, -9.97 | 10, -0.65 | 11, -0.46 | 5, -0.10 |
| 234.4 | A | 79, -10.84 | 8, -0.55 | 2, -0.09 | 11, -0.22 |
| 239.4 | A | 84, -11.70 | 5, -0.36 | 8, -0.35 | 3, -0.07 |
| 261.9 | E | 73, -11.07 | 11, -0.89 | 7, -0.33 | 9, -0.20 |
| 264.8 | A | 69, -10.12 | 2, -0.19 | 16, -0.78 | 13, -0.29 |
| 276.5 | E | 82, -13.24 | 13, -1.03 | 1, -0.05 | 4, -0.10 |
| 291.3 | A | 69, -11.75 | 17, -1.51 | 3, -0.15 | 12, -0.31 |
| 291.9 | E | 60, -9.93 | 12, -1.00 | 10, -0.56 | 18, -0.44 |
| 301.4 | A | 57, -9.82 | 16, -1.31 | 2, -0.10 | 26, -0.64 |
| 308.3 | E | 54, -9.24 | 6, -0.55 | 4, -0.22 | 37, -0.95 |
| 325.1 | A | 72, -13.79 | 19, -1.82 | 7, -0.50 | 2, -0.04 |
| 346.1 | A | 50, -9.82 | 5, -0.52 | 41, -2.54 | 4, -0.11 |
| 350.8 | E | 54, -10.93 | 7, -0.75 | 35, -2.21 | 4, -0.11 |
| 358.8 | A | 55, -11.35 | 4, -0.45 | 37, -2.37 | 4, -0.12 |
| 372.8 | E | 43, -9.38 | 5, -0.56 | 51, -3.47 | 1, -0.02 |
| 438.5 | E | 96, -24.12 | 3, -0.39 | 1, -0.05 | 0, -0.01 |
| 457.1 | E | 94, -24.55 | 3, -0.35 | 3, -0.23 | 1, -0.02 |
| 462.4 | A | 95, -25.26 | 2, -0.26 | 1, -0.07 | 2, -0.08 |
| 468.8 | E | 96, -25.68 | 1, -0.14 | 2, -0.17 | 1, -0.04 |
| 473.0 | A | 88, -23.77 | 4, -0.51 | 8, -0.65 | 0, -0.02 |
| 475.9 | A | 97, -26.47 | 3, -0.36 | 0, -0.01 | 0, -0.01 |
| 487.8 | E | 91, -24.98 | 2, -0.22 | 7, -0.58 | 1, -0.05 |
| 493.9 | A | 89, -24.68 | 1, -0.12 | 8, -0.67 | 3, -0.12 |
| 589.0 | E | 69, -23.83 | 30, -5.09 | 0, -0.05 | 0, -0.02 |
| 595.2 | E | 69, -23.98 | 29, -5.01 | 1, -0.15 | 1, -0.03 |
| 603.1 | A | 68, -24.26 | 28, -4.99 | 2, -0.18 | 2, -0.08 |
| 606.8 | A | 71, -24.71 | 28, -4.84 | 1, -0.08 | 0, -0.02 |
| 624.4 | E | 70, -25.28 | 27, -4.91 | 2, -0.23 | 1, -0.06 |
| 624.8 | A | 72, -25.95 | 28, -5.08 | 0, -0.01 | 0, -0.01 |
| 629.8 | E | 73, -26.76 | 23, -4.16 | 2, -0.27 | 1, -0.08 |
| 633.3 | A | 70, -25.79 | 24, -4.34 | 5, -0.52 | 1, -0.08 |
| 660.5 | A | 70, -26.80 | 30, -5.70 | 0, -0.02 | 0, 0.00 |
| 664.5 | E | 71, -27.23 | 27, -5.18 | 2, -0.23 | 1, -0.04 |
| 679.4 | E | 71, -27.87 | 24, -4.66 | 4, -0.54 | 1, -0.07 |
| 686.6 | A | 71, -28.21 | 22, -4.48 | 5, -0.61 | 2, -0.10 |
| 1055.7 | E | 92, -56.74 | 8, -2.81 | 0, -0.04 | 0, -0.02 |
| 1061.8 | E | 94, -58.44 | 5, -2.14 | 0, -0.09 | 0, -0.02 |
| 1062.6 | A | 93, -57.73 | 6, -2.14 | 1, -0.12 | 0, -0.04 |
| 1077.4 | A | 95, -59.63 | 5, -1.80 | 0, -0.01 | 0, 0.00 |
| 1089.8 | E | 63, -37.35 | 37, -10.69 | 0, -0.02 | 0, 0.00 |
| 1100.2 | E | 62, -37.80 | 38, -11.42 | 0, -0.01 | 0, 0.00 |
| 1113.3 | A | 66, -39.42 | 34, -9.94 | 0, -0.04 | 0, 0.00 |
| 1117.7 | E | 60, -37.32 | 40, -12.33 | 0, -0.02 | 0, 0.00 |
| 1126.6 | A | 59, -36.89 | 41, -12.78 | 0, 0.00 | 0, -0.01 |
| 1135.0 | E | 61, -38.67 | 39, -12.21 | 0, -0.01 | 0, -0.01 |
| 1140.6 | E | 60, -37.80 | 40, -12.66 | 0, -0.01 | 0, 0.00 |
| 1161.3 | E | 59, -38.16 | 41, -13.25 | 0, 0.00 | 0, -0.01 |
| 1162.3 | A | 59, -38.30 | 41, -13.23 | 0, -0.01 | 0, -0.01 |
| 1238.5 | A | 63, -43.51 | 37, -12.99 | 0, 0.00 | 0, 0.00 |
| 1272.3 | A | 62, -44.03 | 38, -13.66 | 0, 0.00 | 0, 0.00 |
| 1275.0 | A | 60, -43.10 | 40, -14.15 | 0, 0.00 | 0, 0.00 |

For a small change of mass, or a mode that the element dominates, and unless the mode mixes with a near one of its own symmetry, a shift is close to ω[√(1 − s(1 − m/m′)) − 1], where m and m′ are the two masses and s is the element's share of the kinetic energy. That is exact for a diatomic molecule, and for any mode to first order in the change of mass. For the mode at 1077 cm⁻¹ (A) with ¹⁸O that is 1077.4 × [√(1 − 0.953 × 0.1111) − 1] = -58.61 cm⁻¹, against -59.63 from the whole matrix. The shifts are harmonic, and leave out the change of volume and the disorder of a mixture of isotopes.

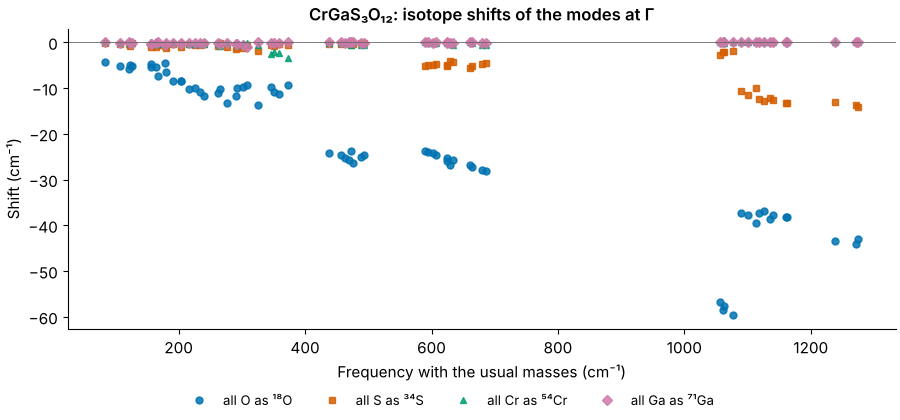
How far each real mode at Γ of ordering F1-3 (R3) moves when all atoms of one element are given another isotope's mass.
